# The orderings of Ge2Bi3Sb3F32 on framework F1

The nominal charges in Ge2Bi3Sb3F32 are Ge +4, Bi +3, Sb +5 and F -1. This lists ways in which its elements can be arranged on one framework, each relaxed, atoms and cell together. These energies come from a learned interatomic potential, not from DFT, and are for static structures at zero pressure.

Framework F1 was taken from state S1. In its cell of 40 atoms, Ge and Sb share sites, which gives 10 arrangements. With the shared sites taken as alike it has space group P1, and 1 symmetry operations map the cell on itself. Symmetry leaves 10 distinct ones, and all were relaxed.

The mean cell, in Å and degrees: a 8.175, b 9.322, c 9.243, α 83.2, β 70.6, γ 63.1
Its other atoms, in fractional coordinates:
Bi 0.595 0.492 0.564
Bi 0.879 0.031 0.362
Bi 0.673 0.698 0.911
F 0.818 0.236 0.953
F 0.977 0.922 0.113
F 0.269 0.187 0.826
F 0.344 0.803 0.961
F 0.033 0.733 0.404
F 0.195 0.938 0.330
F 0.302 0.510 0.511
F 0.714 0.472 0.281
F 0.658 0.543 0.760
F 0.827 0.577 0.471
F 0.934 0.655 0.678
F 0.542 0.288 0.766
F 0.989 0.199 0.162
F 0.899 0.467 0.993
F 0.399 0.099 0.228
F 0.915 0.763 0.939
F 0.292 0.637 0.771
F 0.559 0.516 0.076
F 0.802 0.998 0.640
F 0.661 0.902 0.356
F 0.554 0.792 0.175
F 0.579 0.010 0.922
F 0.286 0.043 0.525
F 0.829 0.247 0.477
F 0.182 0.613 0.065
F 0.527 0.162 0.541
F 0.193 0.430 0.306
F 0.549 0.893 0.705
F 0.452 0.744 0.460
F 0.071 0.363 0.599
F 0.093 0.942 0.814
F 0.649 0.240 0.248
The shared sites:
1 0.774 0.349 0.113
2 0.529 0.097 0.741
3 0.426 0.932 0.348
4 0.132 0.779 0.941
5 0.075 0.533 0.489

Each line gives the elements on the shared sites in that order, the space group before relaxing if it isn't P1, the number of arrangements that symmetry makes the same as this one, the relaxed volume in Å³/atom, and the energy in meV per atom above the lowest state of Ge2Bi3Sb3F32 that the search found. 

Sb Ge Sb Ge Sb, ×1, 14.67, +9.5
Sb Ge Ge Sb Sb, ×1, 14.70, +13.7
Ge Ge Sb Sb Sb, ×1, 14.89, 0.0
Sb Ge Sb Sb Ge, ×1, 15.01, +7.5
Ge Sb Sb Ge Sb, ×1, 14.77, +11.9
Ge Sb Ge Sb Sb, ×1, 14.84, +11.2
Sb Sb Ge Ge Sb, ×1, 14.54, +21.0
Sb Sb Sb Ge Ge, ×1, 14.62, +24.5
Sb Sb Ge Sb Ge, ×1, 14.81, +25.0
Ge Sb Sb Sb Ge, ×1, 14.95, +10.7

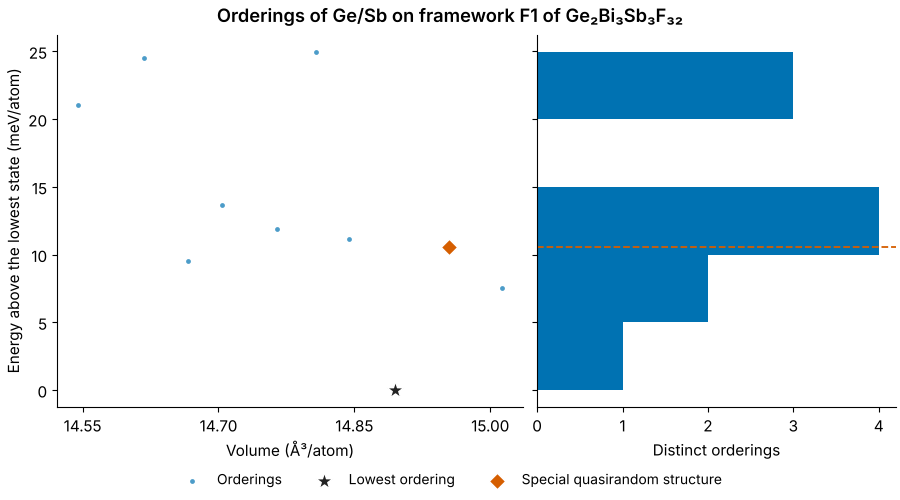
The 10 distinct orderings of Ge/Sb in the 40-atom cell of framework F1 lie from 0.0 to +25.0 meV/atom once relaxed. The special quasirandom structure lies at +10.6. The mean over all arrangements is +13.5.
